# Photoelasticity: CsAl3HgH12, polymorph F1

The nominal charges in CsAl3HgH12 are Cs +1, Al +3, Hg +2 and H -1.

The state of this polymorph that was run is F1-1.

The modes are from r²SCAN+rVV10, and the response to a field from r²SCAN, in our DFT code.

A strain changes the refractive indices. The photoelastic tensor p is the slope of the inverse of ε∞ against the strain.

The relaxed cell was strained in each of the six ways, in both senses, with the atoms held at their fractional places. The stress in GPa, positive in tension, and the forces in eV/Å are from r²SCAN+rVV10 on a mesh of 5×4×3 k-points. ε∞ is from r²SCAN on a mesh of 4×3×2. Shears are engineering strains, and tensors are listed as xx, yy, zz, yz, xz and xy. Our DFT code returned:

```
strain xx +1%
stress 0.9028 0.1247 0.1776 -0.0617 -0.0011 -0.0094
ε∞ 4.149247 3.745247 3.561574 -0.026772 -0.004549 -0.033046
H1 -0.00003 -0.00259 -0.00835
H2 -0.00585 0.01811 0.00274
H3 -0.00041 -0.00038 -0.01254
H4 0.00071 -0.00217 0.00969
H5 0.04531 0.01214 -0.01395
H6 -0.04555 0.01231 -0.01386
H7 -0.00021 0.00474 -0.00725
H8 -0.04275 -0.01630 0.01394
H9 0.04433 -0.01606 0.01364
H10 -0.00020 -0.00590 0.00375
H11 0.00017 0.00314 0.00775
H12 0.00511 -0.01732 -0.00116
H13 -0.00003 -0.00307 -0.00730
H14 -0.03531 0.05855 0.00708
H15 -0.04633 0.01194 -0.01434
H16 -0.00008 0.00047 0.01144
H17 0.00032 -0.00098 -0.00974
H18 0.04663 0.01203 -0.01462
H19 0.00004 0.00263 -0.00765
H20 -0.04390 -0.01501 0.01456
H21 0.04299 -0.01587 0.01494
H22 -0.00030 -0.00637 0.00114
H23 -0.00007 0.00420 0.00599
H24 0.03641 -0.05836 -0.00706
Al1 -0.00038 -0.00295 -0.00048
Al2 -0.00054 0.00000 0.01062
Al3 0.00118 0.00944 -0.00710
Al4 -0.00033 -0.00442 0.00059
Al5 -0.00017 -0.00577 0.01022
Al6 -0.00040 0.01572 -0.00377
Cs1 0.00005 0.00557 -0.00361
Cs2 0.00022 0.00257 0.00031
Hg1 -0.00064 0.00189 0.00057
Hg2 0.00010 -0.00194 0.00379

strain xx -1%
stress -0.9423 -0.1088 -0.1741 0.0660 0.0007 0.0093
ε∞ 4.196880 3.787811 3.599647 -0.025530 -0.004678 -0.033349
H1 0.00030 0.00122 0.00781
H2 0.00426 -0.01518 -0.00255
H3 0.00044 0.00030 0.01037
H4 -0.00013 0.00169 -0.00971
H5 -0.05186 -0.01201 0.01447
H6 0.05231 -0.01186 0.01434
H7 -0.00008 -0.00449 0.00648
H8 0.04927 0.01616 -0.01352
H9 -0.05056 0.01591 -0.01334
H10 -0.00004 0.00568 -0.00332
H11 -0.00021 -0.00230 -0.00727
H12 -0.00500 0.01652 0.00135
H13 -0.00002 0.00155 0.00656
H14 0.03465 -0.05805 -0.00723
H15 0.05305 -0.01181 0.01468
H16 0.00050 -0.00077 -0.01075
H17 -0.00035 0.00104 0.00819
H18 -0.05312 -0.01199 0.01450
H19 0.00001 -0.00259 0.00687
H20 0.05019 0.01507 -0.01419
H21 -0.04984 0.01550 -0.01425
H22 0.00026 0.00565 -0.00071
H23 -0.00017 -0.00267 -0.00574
H24 -0.03498 0.05821 0.00686
Al1 -0.00023 0.00272 0.00025
Al2 0.00037 0.00093 -0.01065
Al3 -0.00024 -0.00933 0.00676
Al4 0.00061 0.00415 -0.00086
Al5 0.00007 0.00645 -0.01076
Al6 0.00039 -0.01516 0.00443
Cs1 0.00007 -0.00654 0.00402
Cs2 -0.00004 -0.00229 -0.00007
Hg1 0.00061 -0.00541 0.00103
Hg2 -0.00048 0.00372 -0.00408

strain yy +1%
stress 0.1249 0.9618 0.2480 0.0205 -0.0051 -0.0390
ε∞ 4.146421 3.763207 3.560855 -0.026498 -0.004535 -0.032201
H1 0.00016 -0.07146 -0.00718
H2 -0.05846 0.22990 0.02691
H3 -0.00016 0.00347 -0.00942
H4 0.00066 -0.00136 0.00508
H5 -0.01078 0.02346 -0.01081
H6 0.01099 0.02352 -0.01096
H7 -0.00026 0.03402 -0.02097
H8 0.01315 -0.02661 0.01131
H9 -0.01267 -0.02623 0.01084
H10 -0.00002 -0.02123 0.01918
H11 -0.00007 0.06395 0.00303
H12 0.05640 -0.22890 -0.02645
H13 0.00005 -0.07312 -0.00728
H14 -0.09598 0.16236 0.01787
H15 0.01044 0.02357 -0.00978
H16 0.00026 0.00399 0.00669
H17 0.00022 0.00793 -0.00684
H18 -0.01039 0.02392 -0.01008
H19 0.00003 0.03266 -0.01787
H20 0.01255 -0.02485 0.01086
H21 -0.01345 -0.02507 0.01146
H22 0.00015 -0.02930 0.02805
H23 -0.00025 0.07191 0.00337
H24 0.09636 -0.16239 -0.01781
Al1 -0.00062 -0.00233 -0.02885
Al2 0.00023 0.01023 0.04460
Al3 0.00070 -0.00438 -0.00372
Al4 0.00017 -0.00326 -0.03148
Al5 0.00038 0.02318 0.03816
Al6 -0.00005 -0.00972 -0.00989
Cs1 -0.00038 -0.00605 -0.00496
Cs2 0.00047 -0.02054 -0.00451
Hg1 0.00024 -0.01331 -0.00045
Hg2 -0.00003 0.01200 0.00188

strain yy -1%
stress -0.1087 -1.0038 -0.2471 -0.0241 0.0050 0.0411
ε∞ 4.198318 3.770098 3.600524 -0.025699 -0.004694 -0.034242
H1 0.00010 0.07610 0.00493
H2 0.06061 -0.23658 -0.02853
H3 0.00017 -0.00544 0.00740
H4 -0.00013 0.00122 -0.00502
H5 0.01085 -0.02295 0.01103
H6 -0.01087 -0.02268 0.01115
H7 -0.00002 -0.03934 0.02148
H8 -0.01322 0.02580 -0.01086
H9 0.01306 0.02542 -0.01050
H10 -0.00022 0.02586 -0.02006
H11 0.00005 -0.06866 -0.00038
H12 -0.06004 0.23774 0.02826
H13 -0.00011 0.07794 0.00488
H14 0.10039 -0.16548 -0.01891
H15 -0.01040 -0.02301 0.00982
H16 0.00017 -0.00412 -0.00583
H17 -0.00025 -0.01008 0.00537
H18 0.01061 -0.02346 0.00968
H19 0.00001 -0.03808 0.01823
H20 -0.01282 0.02441 -0.01036
H21 0.01316 0.02417 -0.01067
H22 -0.00018 0.03385 -0.02918
H23 0.00002 -0.07635 -0.00090
H24 -0.09986 0.16588 0.01834
Al1 0.00005 0.00388 0.02915
Al2 -0.00046 -0.01135 -0.04546
Al3 0.00024 0.00515 0.00338
Al4 0.00008 0.00458 0.03170
Al5 -0.00052 -0.02575 -0.03916
Al6 0.00003 0.01130 0.01092
Cs1 0.00056 0.00702 0.00509
Cs2 -0.00033 0.02341 0.00487
Hg1 -0.00034 0.00979 0.00227
Hg2 -0.00033 -0.01020 -0.00213

strain zz +1%
stress 0.1834 0.2525 1.0273 -0.0573 0.0004 0.0015
ε∞ 4.157861 3.753969 3.572433 -0.023828 -0.004645 -0.032906
H1 0.00003 -0.01259 -0.04939
H2 0.00290 -0.00005 -0.00017
H3 0.00005 -0.01122 -0.12692
H4 -0.00052 0.00921 0.14373
H5 -0.01558 0.00959 -0.03034
H6 0.01557 0.00981 -0.03091
H7 -0.00008 -0.01205 -0.04544
H8 0.01867 -0.01277 0.03560
H9 -0.01871 -0.01265 0.03592
H10 -0.00015 0.01809 0.03812
H11 -0.00015 0.01268 0.07427
H12 -0.00285 0.00191 -0.00129
H13 0.00004 -0.01361 -0.04890
H14 -0.00340 0.00076 -0.00155
H15 0.01612 0.00845 -0.03015
H16 0.00141 0.00936 0.13946
H17 -0.00007 -0.01148 -0.12661
H18 -0.01610 0.00865 -0.03061
H19 0.00014 -0.00941 -0.04494
H20 0.01703 -0.01317 0.03909
H21 -0.01690 -0.01307 0.03880
H22 -0.00064 0.01839 0.04310
H23 0.00013 0.01262 0.07580
H24 0.00334 -0.00008 -0.00334
Al1 -0.00025 0.05160 0.00369
Al2 0.00092 -0.04109 -0.05045
Al3 0.00001 -0.00656 -0.00598
Al4 0.00041 0.05484 0.00599
Al5 -0.00105 -0.06535 -0.04321
Al6 0.00003 0.00073 0.00361
Cs1 -0.00036 0.01002 -0.00887
Cs2 0.00045 0.00137 -0.01295
Hg1 -0.00001 -0.00864 0.01182
Hg2 -0.00036 0.00573 0.00301

strain zz -1%
stress -0.1680 -0.2425 -1.0879 0.0586 -0.0009 -0.0017
ε∞ 4.187136 3.779065 3.589097 -0.028542 -0.004582 -0.033480
H1 0.00025 0.00989 0.05517
H2 -0.00465 0.00320 0.00032
H3 -0.00005 0.01158 0.13536
H4 0.00121 -0.00951 -0.15342
H5 0.01625 -0.00927 0.03020
H6 -0.01606 -0.00920 0.03080
H7 -0.00020 0.01376 0.04579
H8 -0.01905 0.01239 -0.03499
H9 0.01944 0.01227 -0.03544
H10 -0.00011 -0.01988 -0.03794
H11 0.00013 -0.01082 -0.08137
H12 0.00291 -0.00295 0.00137
H13 -0.00011 0.01081 0.05438
H14 0.00328 0.00046 0.00144
H15 -0.01675 -0.00802 0.02974
H16 -0.00108 -0.01111 -0.14798
H17 0.00006 0.01202 0.13609
H18 0.01698 -0.00831 0.02977
H19 -0.00006 0.01087 0.04540
H20 -0.01757 0.01338 -0.03867
H21 0.01687 0.01282 -0.03808
H22 0.00062 -0.02054 -0.04354
H23 -0.00038 -0.01010 -0.08339
H24 -0.00226 -0.00080 0.00305
Al1 -0.00036 -0.05277 -0.00528
Al2 -0.00121 0.04218 0.05393
Al3 0.00098 0.00728 0.00533
Al4 -0.00018 -0.05634 -0.00784
Al5 0.00106 0.06748 0.04548
Al6 -0.00004 0.00024 -0.00408
Cs1 0.00051 -0.01093 0.01011
Cs2 -0.00030 -0.00148 0.01477
Hg1 -0.00006 0.00471 -0.01235
Hg2 0.00001 -0.00331 -0.00413

strain yz +2%
stress -0.1168 0.0403 -0.1252 0.7063 -0.0002 -0.0104
ε∞ 4.171398 3.763074 3.581478 -0.023009 -0.004611 -0.033307
H1 0.00010 -0.03678 -0.05530
H2 -0.01539 0.05841 0.00347
H3 0.00011 -0.04398 -0.01270
H4 -0.00057 0.02974 0.00404
H5 0.01140 -0.03978 0.02753
H6 -0.01099 -0.03986 0.02786
H7 -0.00009 -0.06324 -0.01420
H8 -0.01697 0.04308 -0.03114
H9 0.01694 0.04272 -0.03056
H10 0.00008 0.05172 0.02356
H11 0.00023 0.03632 0.05881
H12 0.01402 -0.05470 -0.00202
H13 0.00006 -0.03446 -0.06235
H14 -0.02550 0.03804 0.00395
H15 -0.01172 -0.03727 0.02412
H16 -0.00105 0.03242 0.02949
H17 -0.00007 -0.03510 -0.01559
H18 0.01201 -0.03745 0.02455
H19 -0.00004 -0.05667 -0.00958
H20 -0.01538 0.04045 -0.03267
H21 0.01563 0.04057 -0.03216
H22 0.00011 0.06904 0.02541
H23 -0.00001 0.03771 0.05283
H24 0.02338 -0.03811 -0.00409
Al1 -0.00016 -0.06255 0.08534
Al2 0.00043 0.09251 -0.06593
Al3 0.00019 0.00187 -0.01944
Al4 0.00024 -0.06959 0.10229
Al5 -0.00004 0.07749 -0.10507
Al6 0.00023 -0.02740 -0.01258
Cs1 0.00107 0.00012 0.01842
Cs2 0.00185 0.00088 0.00323
Hg1 0.00002 -0.01558 -0.01162
Hg2 -0.00003 -0.00059 0.00208

strain yz -2%
stress 0.1386 -0.0490 0.1069 -0.6972 -0.0005 0.0096
ε∞ 4.173378 3.771111 3.581104 -0.029204 -0.004613 -0.033106
H1 0.00018 0.03442 0.05200
H2 0.01358 -0.05424 -0.00166
H3 -0.00009 0.04228 0.01077
H4 0.00124 -0.02960 -0.00342
H5 -0.00891 0.03859 -0.02492
H6 0.00871 0.03898 -0.02524
H7 -0.00018 0.06727 0.01821
H8 0.01431 -0.04186 0.02941
H9 -0.01396 -0.04151 0.02865
H10 -0.00035 -0.05660 -0.02758
H11 -0.00024 -0.03536 -0.05629
H12 -0.01355 0.05242 0.00116
H13 -0.00014 0.03194 0.05896
H14 0.02434 -0.03567 -0.00253
H15 0.00943 0.03600 -0.02182
H16 0.00134 -0.03205 -0.02894
H17 0.00006 0.03333 0.01365
H18 -0.00945 0.03608 -0.02266
H19 0.00012 0.06003 0.01364
H20 0.01254 -0.03899 0.03061
H21 -0.01336 -0.03958 0.03046
H22 -0.00014 -0.07439 -0.03012
H23 -0.00024 -0.03653 -0.05105
H24 -0.02145 0.03605 0.00335
Al1 -0.00042 0.05641 -0.07987
Al2 -0.00061 -0.08634 0.05997
Al3 0.00080 -0.00090 0.01737
Al4 -0.00004 0.06358 -0.09675
Al5 -0.00011 -0.07215 0.09914
Al6 -0.00029 0.02964 0.01219
Cs1 -0.00075 0.00017 -0.01678
Cs2 -0.00187 0.00350 -0.00146
Hg1 -0.00011 0.01486 0.01393
Hg2 -0.00031 0.00019 -0.00239

strain xz +2%
stress -0.0033 0.0000 -0.0009 0.0013 0.6304 -0.1424
ε∞ 4.171464 3.766634 3.579800 -0.026172 -0.000511 -0.032936
H1 -0.03994 -0.00089 0.00010
H2 0.00424 -0.01479 0.00453
H3 -0.04660 -0.00032 -0.00175
H4 0.03798 -0.00121 -0.00153
H5 -0.04923 0.01477 -0.01270
H6 -0.05222 -0.01512 0.01514
H7 -0.03072 0.00125 0.00072
H8 0.05777 -0.01868 0.01145
H9 0.06047 0.01963 -0.01433
H10 0.02638 -0.00123 -0.00085
H11 0.04096 0.00098 -0.00024
H12 -0.00330 0.01385 -0.00242
H13 -0.04080 -0.00092 0.00029
H14 0.01258 -0.02218 -0.00761
H15 -0.05084 -0.01562 0.01713
H16 0.03729 -0.00116 0.00342
H17 -0.04378 -0.00036 -0.00081
H18 -0.04855 0.01508 -0.01535
H19 -0.03096 0.00115 0.00056
H20 0.05920 -0.01683 0.01040
H21 0.06097 0.01864 -0.01269
H22 0.02185 -0.00127 -0.00196
H23 0.03938 0.00161 0.00044
H24 -0.01356 0.02149 0.00622
Al1 -0.03897 0.00177 -0.00069
Al2 0.05921 0.00047 0.00366
Al3 -0.01374 -0.00062 -0.00008
Al4 -0.03561 0.00123 -0.00018
Al5 0.06190 -0.00124 -0.00427
Al6 -0.01392 0.00034 -0.00002
Cs1 -0.00584 -0.00048 0.00065
Cs2 0.00148 0.00141 0.00180
Hg1 -0.01872 -0.00252 0.00130
Hg2 -0.00430 0.00179 -0.00031

strain xz -2%
stress 0.0001 0.0202 -0.0036 0.0009 -0.6309 0.1420
ε∞ 4.172067 3.767030 3.580249 -0.026011 -0.008602 -0.033320
H1 0.04021 -0.00116 0.00033
H2 -0.00589 0.01792 -0.00434
H3 0.04663 -0.00043 -0.00094
H4 -0.03744 0.00112 0.00228
H5 0.05205 -0.01560 0.01533
H6 0.04959 0.01459 -0.01251
H7 0.03044 0.00136 0.00036
H8 -0.06004 0.01986 -0.01393
H9 -0.05786 -0.01844 0.01169
H10 -0.02665 -0.00159 -0.00040
H11 -0.04098 0.00077 -0.00010
H12 0.00318 -0.01491 0.00241
H13 0.04073 -0.00129 0.00007
H14 -0.01324 0.02405 0.00806
H15 0.04800 0.01480 -0.01475
H16 -0.03684 0.00108 -0.00190
H17 0.04378 -0.00030 -0.00120
H18 0.05167 -0.01599 0.01732
H19 0.03106 0.00123 0.00053
H20 -0.06188 0.01851 -0.01321
H21 -0.05886 -0.01737 0.01017
H22 -0.02185 -0.00191 0.00103
H23 -0.03963 0.00103 -0.00091
H24 0.01509 -0.02304 -0.00664
Al1 0.03839 0.00121 -0.00005
Al2 -0.05932 -0.00106 -0.00388
Al3 0.01466 -0.00005 -0.00076
Al4 0.03582 0.00160 -0.00089
Al5 -0.06202 -0.00005 0.00368
Al6 0.01393 -0.00050 -0.00022
Cs1 0.00606 -0.00186 0.00137
Cs2 -0.00137 -0.00240 0.00038
Hg1 0.01865 -0.00284 0.00136
Hg2 0.00399 0.00165 0.00025

strain xy +2%
stress -0.0148 -0.0771 0.0110 -0.0091 -0.1423 0.5738
ε∞ 4.171034 3.764228 3.579963 -0.026249 -0.003632 -0.035587
H1 -0.04132 -0.00056 -0.00121
H2 0.03165 -0.11470 -0.01573
H3 -0.00892 -0.00027 -0.00114
H4 0.00090 0.00162 0.00072
H5 0.03660 -0.01615 0.01510
H6 0.03520 0.01535 -0.01271
H7 -0.00610 0.00069 -0.00035
H8 -0.05247 0.02189 -0.02087
H9 -0.04913 -0.02006 0.01862
H10 0.00601 -0.00105 0.00034
H11 0.04150 0.00036 0.00165
H12 -0.03236 0.11241 0.01099
H13 -0.04275 -0.00062 -0.00146
H14 0.12420 -0.20191 -0.02549
H15 0.03459 0.01498 -0.01217
H16 0.01343 -0.00116 0.00131
H17 -0.01090 0.00023 -0.00145
H18 0.03676 -0.01615 0.01381
H19 -0.00673 0.00105 -0.00037
H20 -0.04702 0.01976 -0.01795
H21 -0.04595 -0.01965 0.01720
H22 0.00348 -0.00169 -0.00001
H23 0.04299 0.00098 0.00112
H24 -0.12343 0.20361 0.02455
Al1 0.03304 -0.00056 -0.00180
Al2 -0.03839 0.00119 0.00292
Al3 0.01872 0.00051 -0.00077
Al4 0.03433 0.00014 -0.00160
Al5 -0.04399 0.00067 0.00120
Al6 0.02132 -0.00010 0.00047
Cs1 0.01694 -0.00267 0.00113
Cs2 0.01205 0.00164 0.00207
Hg1 0.01070 -0.00196 0.00125
Hg2 -0.00487 0.00219 0.00064

strain xy -2%
stress 0.0226 0.0830 0.0047 0.0110 0.1419 -0.5741
ε∞ 4.173682 3.768087 3.581820 -0.025884 -0.005578 -0.030526
H1 0.04158 -0.00075 -0.00126
H2 -0.03514 0.11609 0.01551
H3 0.00894 0.00014 -0.00156
H4 -0.00040 -0.00119 0.00042
H5 -0.03506 0.01511 -0.01309
H6 -0.03652 -0.01608 0.01470
H7 0.00581 0.00098 -0.00028
H8 0.05034 -0.02079 0.01921
H9 0.05150 0.02114 -0.02038
H10 -0.00627 -0.00060 -0.00012
H11 -0.04151 0.00045 0.00098
H12 0.03423 -0.11172 -0.01079
H13 0.04269 -0.00083 -0.00116
H14 -0.12195 0.19420 0.02412
H15 -0.03594 -0.01594 0.01377
H16 -0.01286 -0.00040 0.00068
H17 0.01090 -0.00022 -0.00060
H18 -0.03510 0.01508 -0.01262
H19 0.00681 0.00028 -0.00023
H20 0.04502 -0.01844 0.01653
H21 0.04745 0.02056 -0.01835
H22 -0.00356 -0.00058 0.00012
H23 -0.04319 0.00064 0.00100
H24 0.12194 -0.19564 -0.02346
Al1 -0.03367 0.00090 -0.00171
Al2 0.03820 -0.00001 0.00114
Al3 -0.01781 -0.00034 0.00026
Al4 -0.03409 -0.00010 -0.00167
Al5 0.04394 -0.00111 0.00213
Al6 -0.02134 0.00057 0.00071
Cs1 -0.01670 0.00264 -0.00166
Cs2 -0.01200 -0.00195 -0.00250
Hg1 -0.01064 -0.00171 0.00037
Hg2 0.00444 -0.00040 -0.00020
```

For the strain xx, ε∞ xx has the slope (4.149247 − 4.196880)/0.02 = -2.3817. The slope of the inverse is −ε∞⁻¹ (slope) ε∞⁻¹. Here and for the indices, ε∞ is the unstrained one of the permittivity's run, from a mesh of 4×3×2, whose xx, yy, zz, yz, xz and xy are 4.1972, 3.7795, 3.6081, -0.0200, -0.0052, -0.0327. With the light's pairs xx, yy, zz, yz, xz and xy as rows and the strains as columns, and averaged over the symmetry, p with the atoms held is:

```
 0.135   0.147   0.083   0.003   0.001   0.004
 0.149   0.024   0.088   0.014   0.001   0.007
 0.146   0.152   0.064  -0.001   0.001   0.004
 0.006   0.004  -0.016  -0.011   0.000   0.001
 0.000   0.000   0.000   0.000  -0.013  -0.003
 0.001  -0.005   0.000   0.000  -0.001   0.008
```

The strain's forces shift the atoms by the inverse of the force constants times those forces, and the Raman tensors turn the shifts into a further change of ε∞, 4π/V times their product. That adds:

```
 0.066  -0.027   0.067  -0.053   0.000  -0.006
 0.039   0.157   0.134  -0.013   0.001  -0.006
 0.042   0.081   0.227  -0.014   0.000  -0.002
-0.003   0.008  -0.001   0.037   0.003  -0.003
 0.000  -0.001   0.000   0.000   0.043  -0.014
-0.004   0.001   0.011  -0.004  -0.018   0.014
```

So the whole tensor is:

```
 0.201   0.120   0.150  -0.050   0.001  -0.002
 0.188   0.181   0.222   0.001   0.002   0.001
 0.188   0.233   0.291  -0.015   0.001   0.001
 0.003   0.012  -0.018   0.026   0.004  -0.002
 0.000  -0.001   0.001   0.000   0.030  -0.017
-0.002  -0.004   0.011  -0.003  -0.018   0.022
```

The strain yy was repeated from a mesh of 5×4×3, which returned these values of ε∞ for its two senses:

```
4.163431 3.773882 3.585370 -0.021453 -0.004430 -0.032191
4.216957 3.781619 3.625917 -0.020513 -0.004589 -0.034259
```

Its largest entry is p₃₃ = 0.291. The tests of the frequencies move the ions' part by up to 0.0002, and the Raman tensors' error by up to 0.0031. That repeat moves its column by up to 0.0046. In quadrature, and rounded up, that is ±0.006. The cutoff and the size of the strains weren't tested.

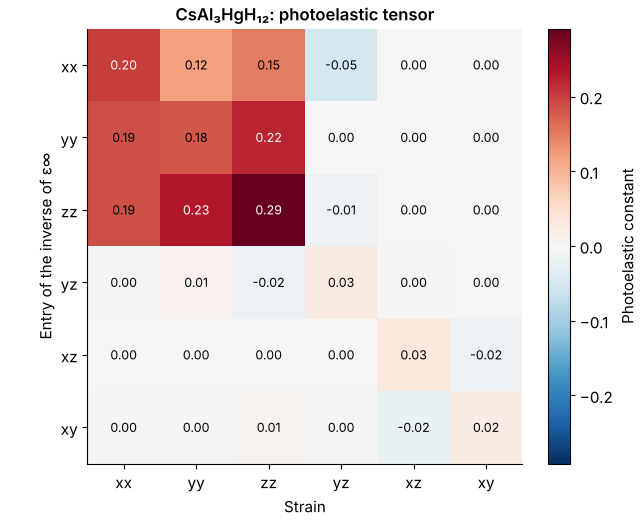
The photoelastic constants of polymorph F1 of CsAl3HgH12, with the atoms free: the change of each entry of the inverse of ε∞ for each strain.

The same stresses and forces give the elastic constants in GPa, with the atoms free:

```
77.0   5.7   8.9  -1.8  -0.1   0.1
 5.7  53.8  10.5   5.1   0.3   0.0
 8.9  10.5  37.3  -1.8   0.0   0.0
-1.8   5.1  -1.8  12.0   0.7  -0.1
-0.1   0.3   0.0   0.7   7.7  -2.1
 0.1   0.0   0.0  -0.1  -2.1  12.7
```

Their inverse gives the strains for a pressure of 1 GPa as -0.9573, -1.3654, -2.0616, 0.1195, 0.0248, 0.0250%. Through p, ε∞ then changes by 0.11826, 0.12625 and 0.14333 along x, y and z, and over 2n that is 0.02886, 0.03247 and 0.03773 in the index for each GPa.

Sound bends light in proportion to n⁶p²/ρv³. The density ρ is 3369 kg/m³, and the speed v of a compression along each axis, taken as √(C/ρ) with that axis's own constant, is 4780, 3996 and 3327 m/s. With the light's polarisation as rows and the sound's direction as columns, the figures in 10⁻¹⁵ s³/kg are:

```
 8.14   4.98  13.34
 5.21   8.21  21.37
 4.52  11.89  32.11
```

That leaves out the coupling to shear waves along an axis of low symmetry.

The error bars are numerical, and rounded up. They leave out the functional's own error, which is usually the larger, and all effects of temperature.

These are this log's own runs. The modes and the unstrained crystal's tensors are from those of the earlier logs, whose wall times name their builds.

```
Our DFT code, r²SCAN+rVV10, the stress and forces of a strained cell: 34 atoms (P1 at rest), 5×4×3 k-points, 500 eV, 7 s (median of 12 runs) on one NVIDIA H100 GPU
Our DFT code, r²SCAN, ε∞ of a strained cell: 34 atoms (P1 at rest), 4×3×2 k-points, 500 eV, 18 s (median of 12 runs) on one NVIDIA H100 GPU; the unmoved cell's ε∞ took 5 s, but in a newer build
Our DFT code, r²SCAN, ε∞ of a strained cell, from a finer mesh: 34 atoms (P1 at rest), 5×4×3 k-points, 500 eV, 33 s (median of 2 runs) on one NVIDIA H100 GPU
```
